# Isotope shifts of the vibrations: Na4SrTe2F2, polymorph F1

The nominal charges in Na4SrTe2F2 are Na +1, Sr +2, Te -2 and F -1.

The state of this polymorph that was run is F1-1.

The modes are from r²SCAN+rVV10, in our DFT code.

Changing an isotope changes the masses and leaves the force constants alone, so the shifts show which atoms each line belongs to. The dynamical matrix was built again from the force constants that were calculated for the vibrations at Γ, with each of the elements below in turn given another mass, and modes were paired by the overlap of their eigenvectors. A star marks a pair whose squared overlap is under 0.7, where the new mass mixes neighbouring modes and the shift means little. The masses are physical constants.

| Element | Usual mass (amu) | Substituted mass (amu) |
| --- | --- | --- |
| Sr | 87.620 | 85.909 |
| Te | 127.600 | 129.906 |

| cm⁻¹ | Symmetry | Sr's share (%), and shift with ⁸⁶Sr (cm⁻¹) | Te's share (%), and shift with ¹³⁰Te (cm⁻¹) |
| --- | --- | --- | --- |
| 50.7 | B3g | 13, 0.06 | 57, -0.26 |
| 56.7 | B1g | 10, 0.06 | 72, -0.37 |
| 59.9 | B1u | 23, 0.14 | 60, -0.32 |
| 59.9 | B3u | 10, 0.06 | 77, -0.41 |
| 68.9 | B2u | 27, 0.18 | 70, -0.43 |
| 69.5 | B1g | 9, 0.06 | 89, -0.56 |
| 74.5 | Ag | 46, 0.34 | 47, -0.32 |
| 82.4 | Ag | 0, 0.00 | 95, -0.70 |
| 82.9 | B3g | 13, 0.11 | 79, -0.59 |
| 88.4 | B1g | 62, 0.54 | 29, -0.22 |
| 90.2 | B3u | 56, 0.50 | 34, -0.27 |
| 95.6 | B1u | 10, 0.10 | 1, -0.01 |
| 96.8 | Ag | 43, 0.42 | 47, -0.40 |
| 110.4 | B2u | 24, 0.26 | 56, -0.55 |
| 111.8 | B3g | 22, 0.24 | 9, -0.09 |
| 116.4 | B1u | 0, 0.00 | 35, -0.36 |
| 120.5 | B1u | 39, 0.47 | 39, -0.42 |
| 121.0 | B3u | 0, 0.00 | 33, -0.35 |
| 124.5 | B3g | 14, 0.17 | 42, -0.47 |
| 128.6 | B1u | 3, 0.05 | 9, -0.10 |
| 131.1 | B2u | 6, 0.07 | 5, -0.05 |
| 131.7 | B3g | 28, 0.38 | 10, -0.12 |
| 133.3 | B1g | 5, 0.06 | 9, -0.11 |
| 136.3 | Ag | 2, 0.03 | 4, -0.04 |
| 139.7 | Au | 0, 0.00 | 0, 0.00 |
| 143.2 | B2g | 0, 0.00 | 0, 0.00 |
| 145.1 | B2u | 17, 0.25 | 14, -0.18 |
| 147.4 | Au | 0, 0.00 | 0, 0.00 |
| 151.8 | B3u | 3, 0.05 | 1, -0.02 |
| 158.5 | B1u | 5, 0.08 | 1, -0.02 |
| 167.9 | Ag | 1, 0.02 | 5, -0.07 |
| 168.0 | B3g | 9, 0.16 | 1, -0.01 |
| 180.1 | B1g | 1, 0.02 | 0, -0.01 |
| 193.1 | B1u | 0, 0.00 | 0, 0.00 |
| 196.4 | B3u | 0, 0.00 | 0, 0.00 |
| 201.3 | B2u | 1, 0.02 | 0, 0.00 |
| 203.3 | B2u | 2, 0.03 | 1, -0.01 |
| 230.5 | B3g | 0, 0.00 | 2, -0.04 |
| 231.4 | Ag | 6, 0.13 | 1, -0.03 |
| 238.6 | B1u | 0, 0.00 | 1, -0.02 |
| 242.5 | Ag | 0, 0.01 | 1, -0.03 |
| 243.6 | B2u | 3, 0.08 | 0, -0.01 |
| 262.9 | B3u | 12, 0.32 | 0, 0.00 |
| 263.4 | B1g | 13, 0.34 | 0, 0.00 |
| 267.1 | B2u | 2, 0.06 | 1, -0.02 |
| 280.5 | B3g | 0, 0.00 | 0, 0.00 |
| 282.3 | B1u | 0, 0.00 | 0, 0.00 |
| 289.9 | B1g | 0, 0.00 | 0, 0.00 |
| 290.2 | B3u | 0, 0.00 | 0, 0.00 |
| 309.1 | B2u | 0, 0.01 | 0, -0.01 |
| 313.9 | Ag | 0, 0.01 | 1, -0.02 |

For a small change of mass, or a mode that the element dominates, and unless the mode mixes with a near one of its own symmetry, a shift is close to ω[√(1 − s(1 − m/m′)) − 1], where m and m′ are the two masses and s is the element's share of the kinetic energy. That is exact for a diatomic molecule, and for any mode to first order in the change of mass. For the mode at 82 cm⁻¹ (Ag) with ¹³⁰Te that is 82.4 × [√(1 − 0.947 × 0.0178) − 1] = -0.70 cm⁻¹, against -0.70 from the whole matrix. The shifts are harmonic, and leave out the change of volume and the disorder of a mixture of isotopes.

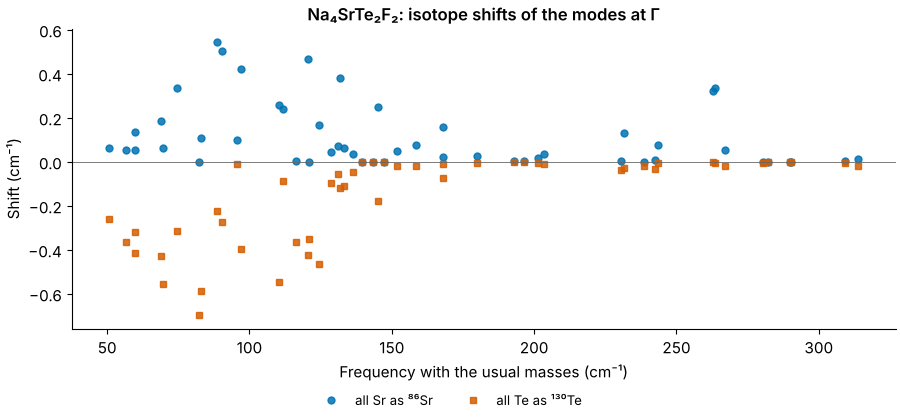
How far each real mode at Γ of polymorph F1 of Na4SrTe2F2 moves when all atoms of one element are given another isotope's mass.
